# The search for the structures of V3Sn5ClO12

The nominal charges in V3Sn5ClO12 are V +5, Sn +2, Cl -1 and O -2. A search relaxed 36429 starts, in cells of up to 63 atoms, and found 4887 distinct states, numbered from the lowest. These energies come from a learned interatomic potential, not from DFT, and are for static structures at zero pressure. They are in meV per atom above the lowest state. A structure is given by its space group, its conventional cell in Å and degrees, and one atom of each site, with its Wyckoff position and fractional coordinates. Wave vectors and meshes refer to the primitive cell that was calculated, which isn't always the one printed. An atom's neighbours are those within 1.2 times the distance of its nearest, with each distance scaled by the two atoms' covalent radii, and any within the sum of those radii.

## The course of the search

Of the states, 27 lie within 5 meV/atom of the lowest, 247 within 10, 594 within 25, 1948 within 50 and 3208 within 100. After the first search, 3 more lineages each began from starts of their own, and then all were merged. Before the merger the first search ended at +18.6 meV/atom, and the others at +27.1, 0.0 and +14.2. No start reached the lowest state directly: it came from changing or reordering another, so a lower state may well exist. Within 50 meV/atom of it, starts reached 1937 states, 1309 of them only once and 189 twice. By the Chao1 estimate about 4506 more in that range were missed.

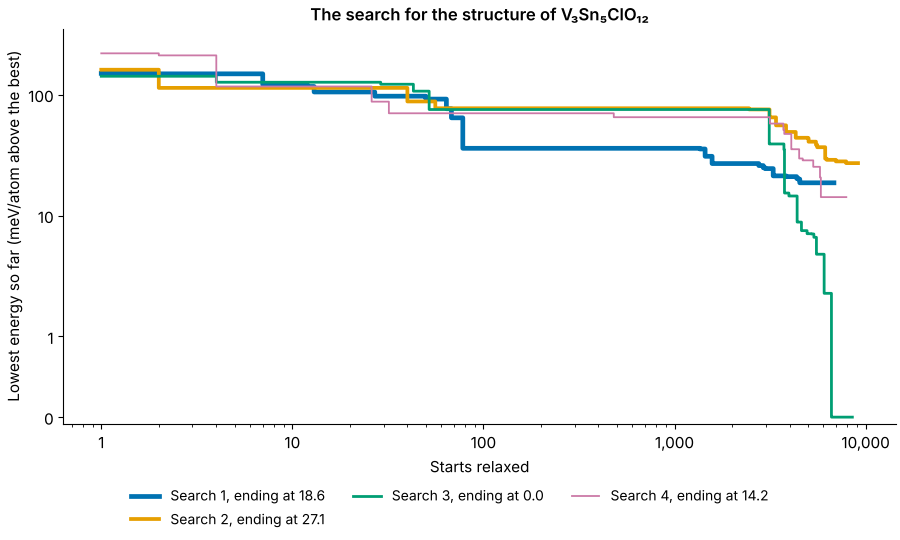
The lowest energy against the number of starts in 4 independent searches, which ended at 18.6, 27.1, 0.0 and 14.2 meV/atom above the lowest state. They were then merged, and 3,960 more starts, not shown, found nothing lower. The energy axis is linear up to 1 meV/atom and logarithmic above.

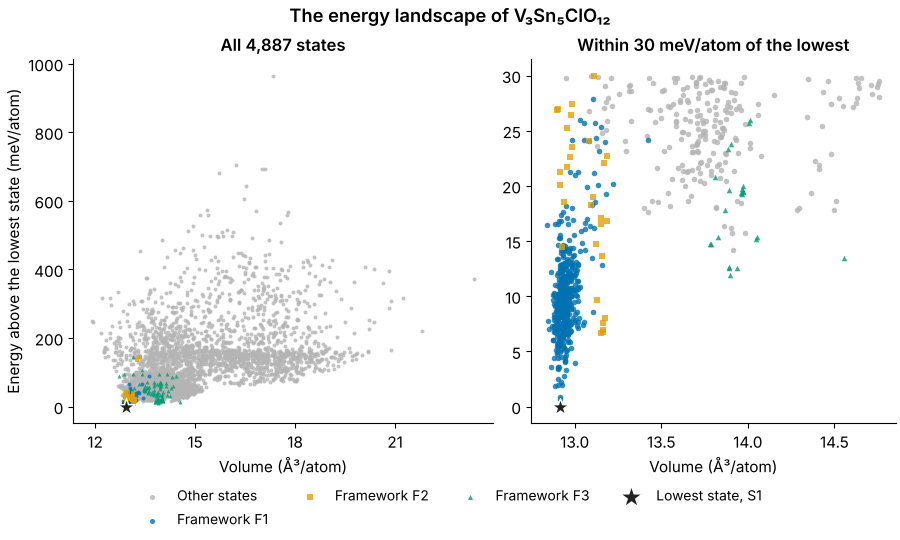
The energy and volume of the 4,887 states that the search relaxed fully, of which 734 lie within 30 meV/atom of the lowest. The lowest, S1, has space group P1 and 12.92 Å³/atom. Only the lower starts were followed to the end, so high states are under-counted. A framework's colour marks any state that loosely matches its geometry, in a cell of any size.

## The low-lying structures

S1, with 42 atoms in the cell that was calculated:
P1; a 6.203, b 7.265, c 12.628, α 98.9, β 96.8, γ 102.2
V 0.981 0.682 0.908
V 0.237 0.198 0.435
V 0.808 0.041 0.867
V 0.505 0.437 0.296
V 0.307 0.040 0.865
V 0.182 0.375 0.064
Sn 0.864 0.970 0.165
Sn 0.087 0.333 0.695
Sn 0.692 0.385 0.066
Sn 0.428 0.765 0.620
Sn 0.476 0.677 0.905
Sn 0.358 0.962 0.161
Sn 0.731 0.181 0.438
Sn 0.587 0.330 0.697
Sn 0.927 0.766 0.625
Sn 0.025 0.485 0.316
Cl 0.637 0.834 0.387
Cl 0.138 0.839 0.391
O 0.762 0.531 0.221
O 0.498 0.866 0.794
O 0.861 0.484 0.646
O 0.782 0.459 0.414
O 0.790 0.855 0.970
O 0.457 0.533 0.029
O 0.122 0.200 0.945
O 0.813 0.174 0.741
O 0.420 0.250 0.134
O 0.017 0.185 0.537
O 0.448 0.170 0.326
O 0.163 0.534 0.833
O 0.255 0.517 0.216
O 0.998 0.869 0.800
O 0.366 0.489 0.651
O 0.302 0.456 0.415
O 0.292 0.863 0.973
O 0.978 0.535 0.025
O 0.605 0.179 0.932
O 0.305 0.176 0.741
O 0.920 0.235 0.118
O 0.505 0.180 0.541
O 0.956 0.183 0.324
O 0.674 0.521 0.838
V has 6 Cl/O at 1.76–2.50 Å; Sn has 2 to 6 Cl/O at 2.01–2.52 Å.
Volume 12.92 Å³/atom. Energy 0.0 meV/atom.
By those neighbours, the V polyhedra share corners and edges with one another and form sheets; the Sn polyhedra share corners and edges with one another and form a three-dimensional network. All the bonds between cations and anions together form a three-dimensional network.

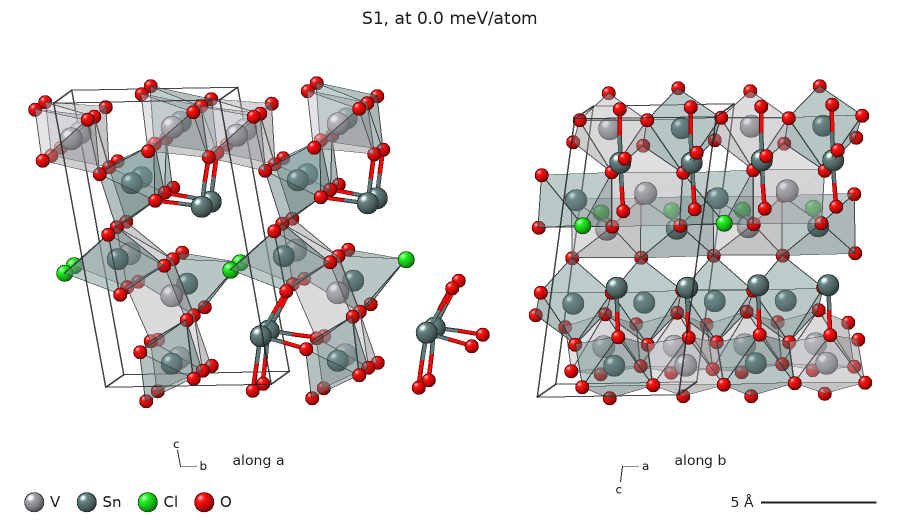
S1, at 0.0 meV/atom, seen along a (left) and along b (right), with its conventional cell outlined. Polyhedra are drawn round V and Sn where four to nine neighbours enclose it.

S2, with 42 atoms in the cell that was calculated:
P1; a 6.204, b 7.259, c 12.625, α 98.9, β 96.7, γ 102.2
V 0.909 0.682 0.907
V 0.666 0.197 0.434
V 0.735 0.040 0.864
V 0.941 0.439 0.296
V 0.236 0.042 0.866
V 0.116 0.376 0.064
Sn 0.288 0.966 0.158
Sn 0.014 0.334 0.693
Sn 0.620 0.385 0.065
Sn 0.354 0.766 0.618
Sn 0.403 0.678 0.903
Sn 0.792 0.965 0.165
Sn 0.163 0.179 0.437
Sn 0.517 0.331 0.696
Sn 0.857 0.769 0.625
Sn 0.452 0.481 0.313
Cl 0.065 0.832 0.387
Cl 0.566 0.839 0.389
O 0.191 0.520 0.215
O 0.424 0.866 0.793
O 0.790 0.487 0.647
O 0.213 0.459 0.413
O 0.718 0.856 0.969
O 0.385 0.534 0.028
O 0.039 0.200 0.945
O 0.740 0.174 0.740
O 0.856 0.251 0.134
O 0.445 0.183 0.538
O 0.880 0.169 0.325
O 0.091 0.534 0.832
O 0.695 0.532 0.220
O 0.928 0.871 0.799
O 0.295 0.487 0.648
O 0.731 0.453 0.412
O 0.218 0.862 0.971
O 0.906 0.535 0.025
O 0.538 0.179 0.932
O 0.235 0.178 0.741
O 0.341 0.237 0.119
O 0.935 0.181 0.539
O 0.386 0.182 0.323
O 0.602 0.522 0.837
V has 6 Cl/O at 1.76–2.50 Å; Sn has 2 to 6 Cl/O at 2.01–2.54 Å.
Volume 12.91 Å³/atom. Energy +0.7 meV/atom.
By those neighbours, the V polyhedra share corners and edges with one another and form sheets; the Sn polyhedra share corners and edges with one another and form a three-dimensional network. All the bonds between cations and anions together form a three-dimensional network.

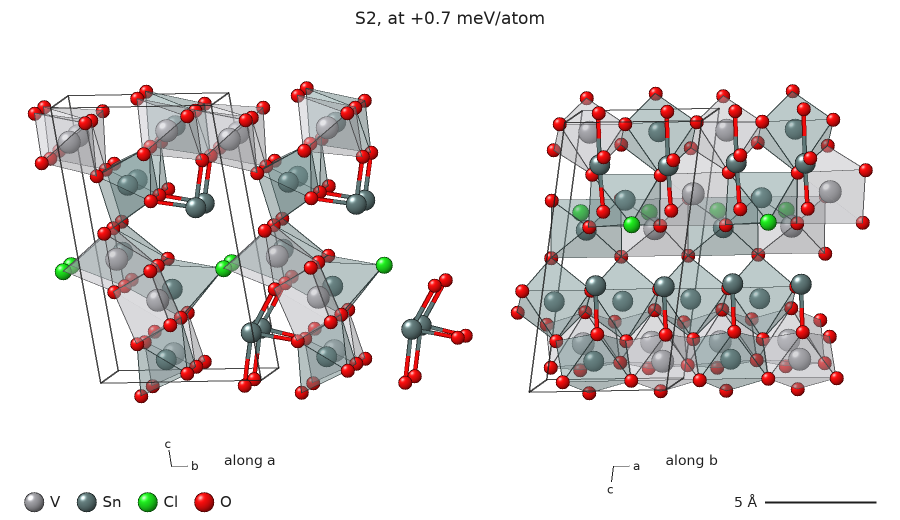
S2, at +0.7 meV/atom, seen along a (left) and along b (right), with its conventional cell outlined. Polyhedra are drawn round V and Sn where four to nine neighbours enclose it.

S3, with 63 atoms in the cell that was calculated:
Cm; a 14.205, b 9.291, c 13.191, α 90.0, β 110.8, γ 90.0
V 2a 0.654 0.500 0.314
V 2a 0.926 0.500 0.140
V 2a 0.905 0.500 0.696
V 2a 0.225 0.500 0.094
V 4b 0.719 0.665 0.561
V 4b 0.926 0.168 0.137
V 2a 0.488 0.500 0.939
Sn 4b 0.722 0.333 0.098
Sn 4b 0.241 0.665 0.843
Sn 2a 0.210 0.500 0.562
Sn 4b 0.995 0.330 0.933
Sn 4b 0.903 0.335 0.382
Sn 4b 0.151 0.670 0.303
Sn 2a 0.404 0.500 0.375
Sn 4b 0.921 0.168 0.680
Sn 2a 0.732 0.500 0.827
Cl 2a 0.065 0.500 0.616
Cl 4b 0.064 0.166 0.608
O 4b 0.989 0.334 0.775
O 4b 0.871 0.332 0.208
O 4b 0.750 0.338 0.344
O 4b 0.858 0.341 0.579
O 2a 0.781 0.500 0.034
O 2a 0.093 0.500 0.973
O 4b 0.961 0.333 0.068
O 2a 0.052 0.500 0.265
O 4b 0.895 0.161 0.881
O 4b 0.161 0.673 0.463
O 4b 0.271 0.667 0.672
O 2a 0.680 0.500 0.171
O 2a 0.486 0.500 0.778
O 2a 0.369 0.500 0.199
O 2a 0.251 0.500 0.349
O 2a 0.362 0.500 0.570
O 4b 0.280 0.668 0.029
O 4b 0.089 0.158 0.970
O 2a 0.465 0.500 0.059
O 4b 0.055 0.157 0.259
O 4b 0.178 0.661 0.162
O 2a 0.892 0.500 0.863
O 2a 0.664 0.500 0.452
O 2a 0.758 0.500 0.668
V has 6 Cl/O at 1.72–2.50 Å; Sn has 2 to 6 Cl/O at 2.00–2.56 Å.
Volume 12.92 Å³/atom. Energy +0.9 meV/atom.
By those neighbours, the V polyhedra share corners and edges with one another and form chains; the Sn polyhedra share corners and edges with one another and form a three-dimensional network. All the bonds between cations and anions together form a three-dimensional network.

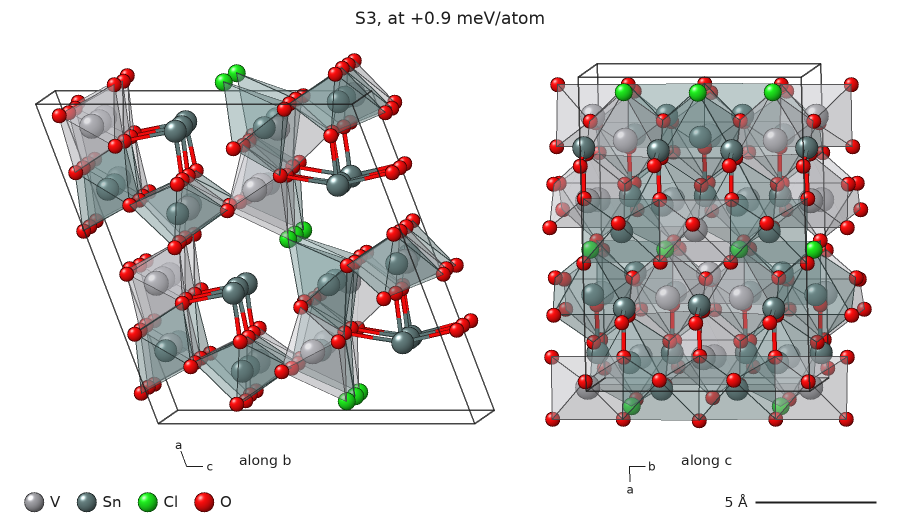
S3, at +0.9 meV/atom, seen along b (left) and along c (right), with its conventional cell outlined. Polyhedra are drawn round V and Sn where four to nine neighbours enclose it.

S4, with 63 atoms in the cell that was calculated:
P1; a 8.470, b 8.487, c 13.147, α 73.1, β 73.1, γ 66.3
V 0.715 0.717 0.435
V 0.152 0.152 0.685
V 0.414 0.413 0.332
V 0.723 0.725 0.906
V 0.392 0.049 0.441
V 0.087 0.761 0.860
V 0.987 0.988 0.062
V 0.049 0.392 0.441
V 0.760 0.088 0.859
Sn 0.048 0.387 0.902
Sn 0.904 0.577 0.165
Sn 0.424 0.425 0.862
Sn 0.324 0.662 0.071
Sn 0.238 0.567 0.607
Sn 0.575 0.907 0.160
Sn 0.823 0.481 0.693
Sn 0.903 0.903 0.616
Sn 0.087 0.755 0.322
Sn 0.386 0.051 0.902
Sn 0.236 0.238 0.177
Sn 0.481 0.823 0.694
Sn 0.661 0.325 0.071
Sn 0.568 0.237 0.606
Sn 0.754 0.086 0.323
Cl 0.562 0.563 0.388
Cl 0.237 0.906 0.387
Cl 0.905 0.237 0.387
O 0.318 0.641 0.231
O 0.201 0.537 0.792
O 0.089 0.409 0.658
O 0.190 0.530 0.435
O 0.275 0.277 0.970
O 0.593 0.593 0.029
O 0.291 0.640 0.928
O 0.552 0.553 0.730
O 0.056 0.735 0.118
O 0.833 0.497 0.534
O 0.933 0.611 0.328
O 0.175 0.176 0.831
O 0.986 0.986 0.223
O 0.867 0.869 0.798
O 0.750 0.751 0.652
O 0.865 0.864 0.433
O 0.947 0.614 0.968
O 0.248 0.928 0.033
O 0.965 0.966 0.940
O 0.211 0.897 0.739
O 0.734 0.057 0.119
O 0.496 0.833 0.534
O 0.611 0.934 0.329
O 0.834 0.514 0.838
O 0.639 0.318 0.231
O 0.535 0.202 0.792
O 0.409 0.088 0.659
O 0.531 0.189 0.436
O 0.611 0.951 0.970
O 0.928 0.248 0.033
O 0.639 0.291 0.929
O 0.896 0.212 0.738
O 0.392 0.393 0.109
O 0.165 0.165 0.547
O 0.273 0.273 0.335
O 0.517 0.836 0.838
V has 6 Cl/O at 1.73–2.47 Å; Sn has 2 to 6 Cl/O at 1.99–2.56 Å (uncounted ones from 2.51).
Volume 12.88 Å³/atom. Energy +1.8 meV/atom.
By those neighbours, the V polyhedra share corners and edges with one another and form sheets; the Sn polyhedra share corners and edges with one another and form sheets. All the bonds between cations and anions together form a three-dimensional network.

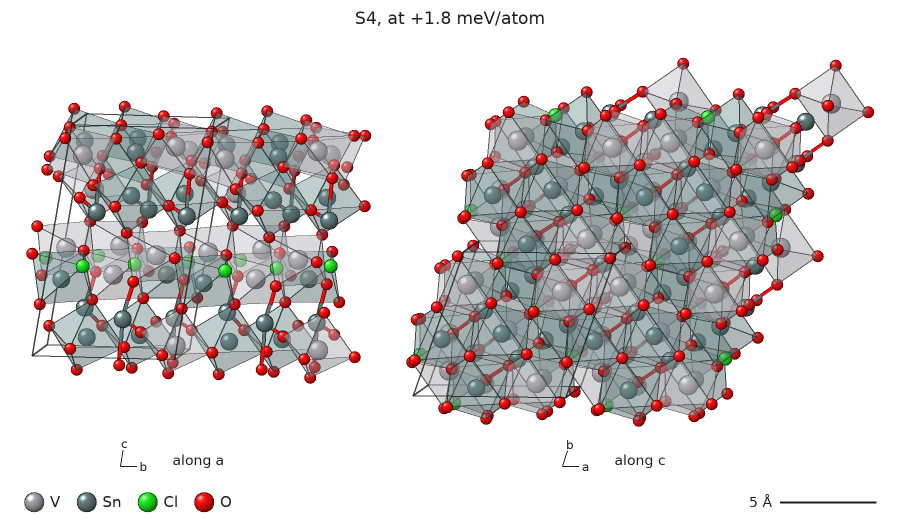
S4, at +1.8 meV/atom, seen along a (left) and along c (right), with its conventional cell outlined. Polyhedra are drawn round V and Sn where four to nine neighbours enclose it.

S5, with 42 atoms in the cell that was calculated:
P1; a 6.206, b 7.271, c 12.631, α 98.8, β 96.8, γ 102.6
V 0.821 0.683 0.906
V 0.086 0.198 0.433
V 0.660 0.044 0.866
V 0.363 0.439 0.295
V 0.150 0.040 0.864
V 0.543 0.375 0.063
Sn 0.705 0.965 0.158
Sn 0.938 0.332 0.695
Sn 0.039 0.387 0.066
Sn 0.280 0.768 0.619
Sn 0.323 0.677 0.904
Sn 0.208 0.967 0.165
Sn 0.583 0.180 0.436
Sn 0.438 0.333 0.693
Sn 0.779 0.767 0.624
Sn 0.875 0.484 0.315
Cl 0.486 0.833 0.387
Cl 0.987 0.839 0.389
O 0.614 0.518 0.214
O 0.346 0.873 0.796
O 0.716 0.483 0.644
O 0.632 0.459 0.413
O 0.631 0.861 0.970
O 0.807 0.535 0.024
O 0.959 0.181 0.932
O 0.657 0.174 0.739
O 0.276 0.251 0.134
O 0.355 0.181 0.538
O 0.300 0.169 0.325
O 0.015 0.522 0.837
O 0.116 0.532 0.221
O 0.842 0.863 0.796
O 0.217 0.491 0.651
O 0.153 0.455 0.413
O 0.130 0.855 0.969
O 0.330 0.534 0.028
O 0.456 0.200 0.943
O 0.161 0.175 0.740
O 0.760 0.235 0.117
O 0.868 0.185 0.537
O 0.806 0.184 0.323
O 0.528 0.533 0.832
V has 6 Cl/O at 1.76–2.50 Å; Sn has 2 to 6 Cl/O at 2.01–2.52 Å.
Volume 12.93 Å³/atom. Energy +1.9 meV/atom.
By those neighbours, the V polyhedra share corners and edges with one another and form sheets; the Sn polyhedra share corners and edges with one another and form a three-dimensional network. All the bonds between cations and anions together form a three-dimensional network.

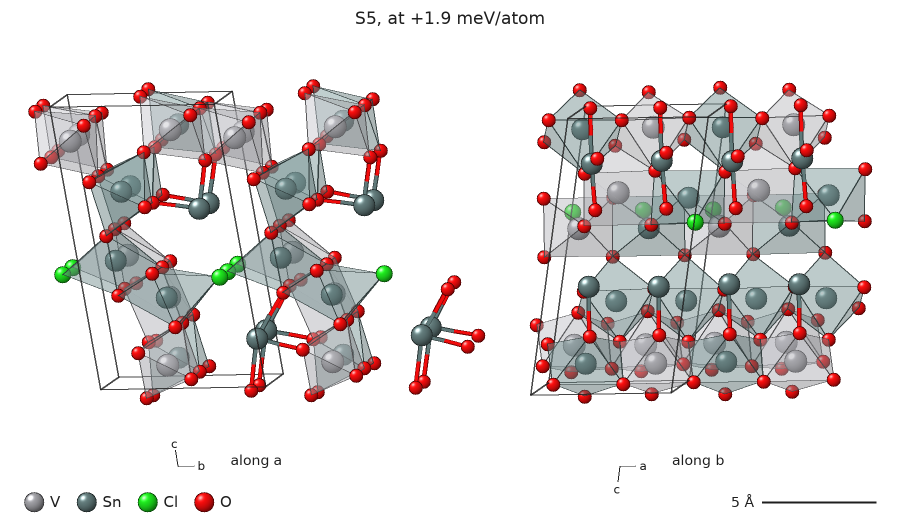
S5, at +1.9 meV/atom, seen along a (left) and along b (right), with its conventional cell outlined. Polyhedra are drawn round V and Sn where four to nine neighbours enclose it.

S6, with 42 atoms in the cell that was calculated:
P1; a 6.208, b 7.282, c 12.619, α 99.7, β 97.0, γ 102.3
V 0.975 0.691 0.902
V 0.236 0.215 0.432
V 0.802 0.041 0.860
V 0.501 0.455 0.292
V 0.297 0.040 0.859
V 0.178 0.384 0.059
Sn 0.858 0.979 0.155
Sn 0.081 0.332 0.693
Sn 0.688 0.392 0.061
Sn 0.416 0.760 0.614
Sn 0.469 0.682 0.901
Sn 0.354 0.974 0.154
Sn 0.731 0.198 0.436
Sn 0.581 0.331 0.694
Sn 0.896 0.728 0.581
Sn 0.025 0.499 0.312
Cl 0.632 0.848 0.379
Cl 0.135 0.857 0.381
O 0.760 0.537 0.220
O 0.489 0.865 0.788
O 0.853 0.479 0.642
O 0.797 0.491 0.424
O 0.782 0.863 0.969
O 0.455 0.543 0.027
O 0.117 0.207 0.940
O 0.805 0.175 0.736
O 0.415 0.262 0.130
O 0.014 0.191 0.532
O 0.454 0.194 0.325
O 0.157 0.535 0.831
O 0.255 0.530 0.213
O 0.992 0.874 0.801
O 0.359 0.488 0.648
O 0.303 0.476 0.414
O 0.288 0.869 0.970
O 0.975 0.545 0.022
O 0.599 0.181 0.928
O 0.300 0.176 0.737
O 0.918 0.247 0.114
O 0.499 0.188 0.535
O 0.950 0.206 0.323
O 0.669 0.526 0.836
V has 6 Cl/O at 1.75–2.50 Å; Sn has 2 to 6 Cl/O at 2.00–2.52 Å.
Volume 12.90 Å³/atom. Energy +2.0 meV/atom.
By those neighbours, the V polyhedra share corners and edges with one another and form sheets; the Sn polyhedra share corners and edges with one another and form a three-dimensional network. All the bonds between cations and anions together form a three-dimensional network.

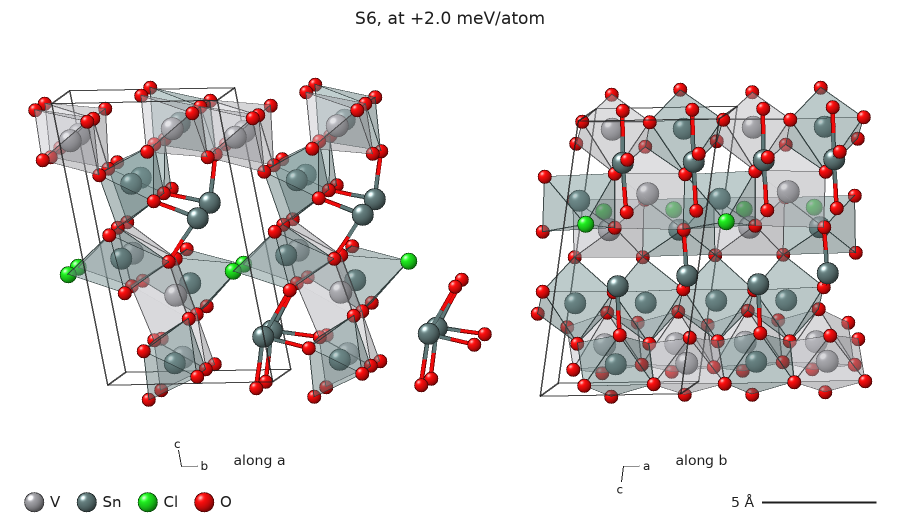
S6, at +2.0 meV/atom, seen along a (left) and along b (right), with its conventional cell outlined. Polyhedra are drawn round V and Sn where four to nine neighbours enclose it.

S7, with 42 atoms in the cell that was calculated:
P1; a 6.205, b 7.273, c 12.635, α 98.9, β 96.9, γ 102.6
V 0.395 0.679 0.907
V 0.159 0.196 0.435
V 0.232 0.039 0.865
V 0.428 0.436 0.297
V 0.723 0.039 0.866
V 0.110 0.372 0.064
Sn 0.781 0.969 0.164
Sn 0.508 0.328 0.696
Sn 0.611 0.384 0.066
Sn 0.849 0.763 0.619
Sn 0.896 0.675 0.904
Sn 0.276 0.958 0.160
Sn 0.652 0.177 0.437
Sn 0.011 0.330 0.694
Sn 0.352 0.764 0.625
Sn 0.948 0.482 0.315
Cl 0.556 0.830 0.387
Cl 0.059 0.837 0.391
O 0.685 0.529 0.221
O 0.917 0.869 0.796
O 0.288 0.483 0.647
O 0.707 0.456 0.415
O 0.703 0.852 0.969
O 0.380 0.532 0.025
O 0.526 0.179 0.933
O 0.227 0.170 0.739
O 0.340 0.247 0.134
O 0.427 0.178 0.540
O 0.369 0.168 0.326
O 0.588 0.518 0.837
O 0.179 0.516 0.215
O 0.417 0.861 0.797
O 0.788 0.485 0.649
O 0.225 0.453 0.413
O 0.205 0.860 0.972
O 0.903 0.532 0.029
O 0.040 0.197 0.944
O 0.734 0.173 0.742
O 0.840 0.234 0.118
O 0.937 0.181 0.537
O 0.876 0.180 0.323
O 0.101 0.531 0.833
V has 6 Cl/O at 1.76–2.50 Å; Sn has 2 to 6 Cl/O at 2.01–2.52 Å.
Volume 12.92 Å³/atom. Energy +2.3 meV/atom.
By those neighbours, the V polyhedra share corners and edges with one another and form sheets; the Sn polyhedra share corners and edges with one another and form a three-dimensional network. All the bonds between cations and anions together form a three-dimensional network.

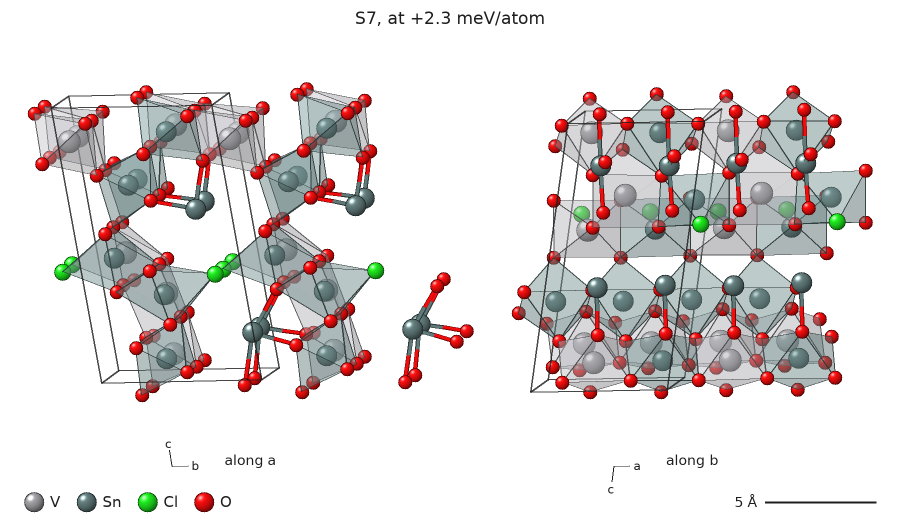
S7, at +2.3 meV/atom, seen along a (left) and along b (right), with its conventional cell outlined. Polyhedra are drawn round V and Sn where four to nine neighbours enclose it.

S8, with 42 atoms in the cell that was calculated:
P1; a 6.199, b 7.254, c 12.652, α 99.3, β 96.7, γ 102.3
V 0.388 0.665 0.905
V 0.953 0.489 0.333
V 0.891 0.665 0.905
V 0.665 0.223 0.451
V 0.514 0.334 0.708
V 0.716 0.024 0.861
Sn 0.769 0.941 0.146
Sn 0.168 0.209 0.453
Sn 0.005 0.320 0.703
Sn 0.221 0.028 0.864
Sn 0.610 0.373 0.074
Sn 0.834 0.733 0.610
Sn 0.271 0.947 0.154
Sn 0.108 0.376 0.072
Sn 0.338 0.735 0.613
Sn 0.455 0.504 0.330
Cl 0.056 0.848 0.386
Cl 0.560 0.862 0.384
O 0.687 0.516 0.231
O 0.906 0.848 0.798
O 0.288 0.467 0.653
O 0.732 0.500 0.441
O 0.200 0.843 0.976
O 0.886 0.536 0.031
O 0.023 0.186 0.930
O 0.237 0.166 0.738
O 0.833 0.219 0.119
O 0.927 0.179 0.546
O 0.891 0.224 0.346
O 0.090 0.524 0.841
O 0.177 0.516 0.232
O 0.406 0.842 0.797
O 0.776 0.471 0.656
O 0.235 0.504 0.443
O 0.699 0.837 0.970
O 0.391 0.534 0.031
O 0.533 0.174 0.935
O 0.717 0.166 0.743
O 0.329 0.220 0.118
O 0.444 0.191 0.548
O 0.388 0.216 0.340
O 0.580 0.501 0.831
V has 6 Cl/O at 1.75–2.54 Å; Sn has 2 to 6 Cl/O at 2.01–2.54 Å.
Volume 12.90 Å³/atom. Energy +2.5 meV/atom.
By those neighbours, the V polyhedra share corners and edges with one another and form sheets; the Sn polyhedra share corners and edges with one another and form a three-dimensional network. All the bonds between cations and anions together form a three-dimensional network.

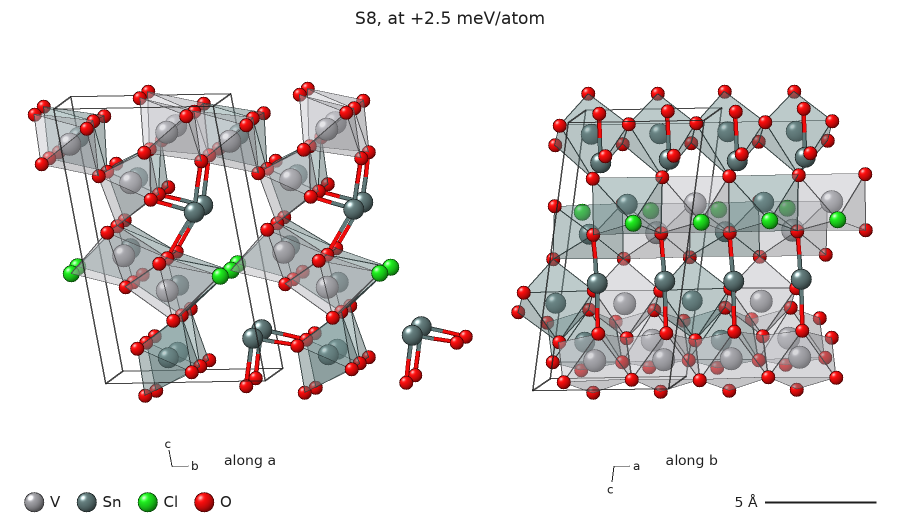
S8, at +2.5 meV/atom, seen along a (left) and along b (right), with its conventional cell outlined. Polyhedra are drawn round V and Sn where four to nine neighbours enclose it.

S9, with 63 atoms in the cell that was calculated:
P1; a 8.477, b 8.506, c 13.197, α 72.7, β 72.8, γ 66.3
V 0.842 0.847 0.315
V 0.575 0.574 0.138
V 0.595 0.592 0.701
V 0.281 0.281 0.090
V 0.943 0.615 0.562
V 0.006 0.014 0.929
V 0.615 0.945 0.562
V 0.908 0.241 0.135
V 0.680 0.337 0.935
Sn 0.615 0.950 0.095
Sn 0.425 0.093 0.840
Sn 0.288 0.289 0.562
Sn 0.338 0.671 0.930
Sn 0.431 0.762 0.385
Sn 0.089 0.423 0.843
Sn 0.517 0.179 0.304
Sn 0.237 0.911 0.134
Sn 0.093 0.098 0.378
Sn 0.247 0.910 0.677
Sn 0.947 0.612 0.097
Sn 0.764 0.763 0.829
Sn 0.177 0.516 0.304
Sn 0.759 0.432 0.381
Sn 0.906 0.250 0.684
Cl 0.434 0.434 0.614
Cl 0.102 0.770 0.607
Cl 0.769 0.103 0.609
O 0.344 0.678 0.773
O 0.461 0.798 0.206
O 0.587 0.912 0.344
O 0.483 0.800 0.577
O 0.718 0.720 0.033
O 0.415 0.404 0.971
O 0.377 0.696 0.068
O 0.449 0.447 0.264
O 0.272 0.938 0.886
O 0.511 0.164 0.464
O 0.395 0.060 0.672
O 0.821 0.822 0.170
O 0.016 0.014 0.776
O 0.132 0.135 0.202
O 0.248 0.249 0.352
O 0.134 0.141 0.571
O 0.393 0.054 0.026
O 0.071 0.748 0.971
O 0.031 0.048 0.062
O 0.103 0.784 0.264
O 0.931 0.275 0.879
O 0.164 0.512 0.463
O 0.061 0.397 0.673
O 0.476 0.159 0.165
O 0.675 0.347 0.781
O 0.795 0.460 0.205
O 0.909 0.589 0.344
O 0.798 0.482 0.580
O 0.053 0.388 0.030
O 0.743 0.086 0.969
O 0.697 0.375 0.056
O 0.784 0.106 0.258
O 0.608 0.604 0.862
O 0.834 0.836 0.452
O 0.742 0.742 0.668
O 0.161 0.486 0.163
V has 6 Cl/O at 1.76–2.50 Å; Sn has 2 to 6 Cl/O at 2.00–2.54 Å (uncounted ones from 2.55).
Volume 12.94 Å³/atom. Energy +2.8 meV/atom.
By those neighbours, the V polyhedra share corners and edges with one another and form sheets; the Sn polyhedra share corners and edges with one another and form a three-dimensional network. All the bonds between cations and anions together form a three-dimensional network.

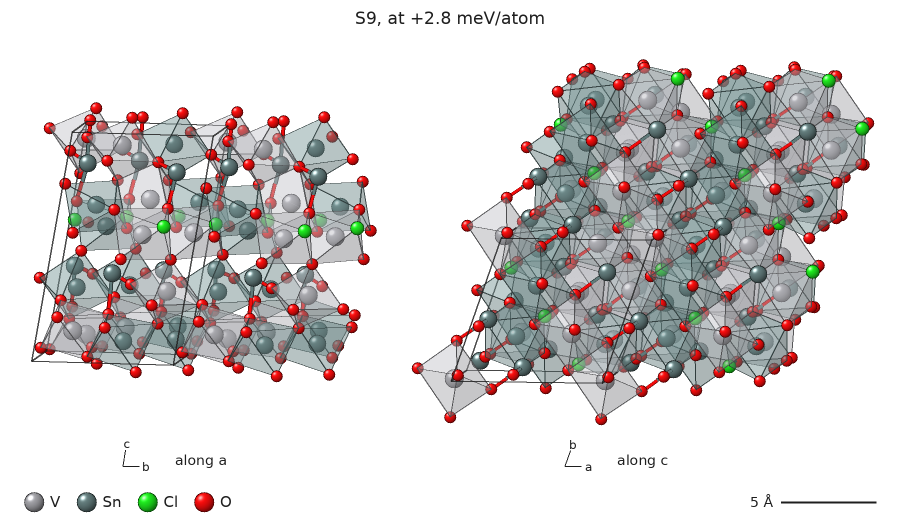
S9, at +2.8 meV/atom, seen along a (left) and along c (right), with its conventional cell outlined. Polyhedra are drawn round V and Sn where four to nine neighbours enclose it.

S10, with 42 atoms in the cell that was calculated:
P1; a 6.188, b 7.262, c 12.678, α 99.1, β 96.6, γ 101.9
V 0.965 0.677 0.904
V 0.228 0.199 0.431
V 0.785 0.036 0.860
V 0.499 0.437 0.295
V 0.275 0.046 0.865
V 0.185 0.390 0.072
Sn 0.858 0.971 0.158
Sn 0.075 0.329 0.691
Sn 0.684 0.381 0.061
Sn 0.412 0.763 0.617
Sn 0.460 0.675 0.900
Sn 0.352 0.964 0.156
Sn 0.722 0.180 0.434
Sn 0.574 0.327 0.693
Sn 0.911 0.761 0.619
Sn 0.016 0.491 0.319
Cl 0.627 0.833 0.383
Cl 0.129 0.842 0.389
O 0.756 0.524 0.219
O 0.473 0.865 0.791
O 0.849 0.481 0.644
O 0.771 0.461 0.414
O 0.773 0.854 0.963
O 0.451 0.535 0.026
O 0.124 0.187 0.931
O 0.800 0.168 0.735
O 0.418 0.250 0.133
O 0.007 0.184 0.533
O 0.439 0.170 0.324
O 0.150 0.526 0.831
O 0.247 0.521 0.219
O 0.987 0.864 0.794
O 0.353 0.486 0.648
O 0.294 0.459 0.414
O 0.275 0.862 0.967
O 0.961 0.540 0.021
O 0.586 0.176 0.925
O 0.293 0.168 0.735
O 0.914 0.227 0.105
O 0.494 0.179 0.537
O 0.947 0.188 0.319
O 0.659 0.519 0.833
V has 6 Cl/O at 1.71–2.49 Å; Sn has 2 to 6 Cl/O at 2.01–2.49 Å.
Volume 12.95 Å³/atom. Energy +3.3 meV/atom.
By those neighbours, the V polyhedra share corners and edges with one another and form sheets; the Sn polyhedra share corners and edges with one another and form a three-dimensional network. All the bonds between cations and anions together form a three-dimensional network.

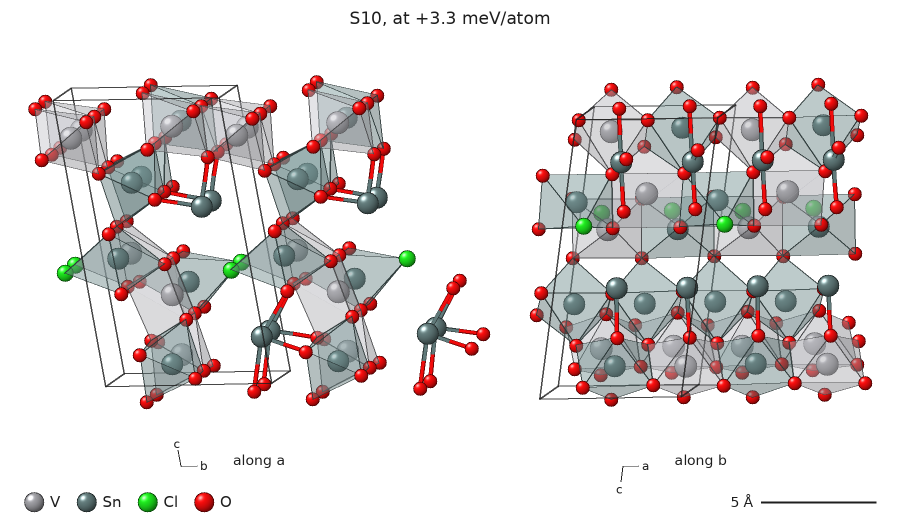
S10, at +3.3 meV/atom, seen along a (left) and along b (right), with its conventional cell outlined. Polyhedra are drawn round V and Sn where four to nine neighbours enclose it.

S11, with 42 atoms in the cell that was calculated:
P1; a 6.211, b 7.253, c 12.617, α 98.9, β 97.1, γ 102.1
V 0.981 0.683 0.908
V 0.236 0.183 0.434
V 0.807 0.039 0.866
V 0.307 0.041 0.867
V 0.188 0.378 0.065
V 0.021 0.447 0.299
Sn 0.871 0.968 0.170
Sn 0.086 0.333 0.695
Sn 0.694 0.385 0.066
Sn 0.423 0.765 0.619
Sn 0.523 0.464 0.306
Sn 0.476 0.678 0.904
Sn 0.362 0.962 0.160
Sn 0.739 0.189 0.441
Sn 0.586 0.330 0.697
Sn 0.926 0.766 0.623
Cl 0.636 0.832 0.393
Cl 0.137 0.839 0.384
O 0.771 0.538 0.220
O 0.495 0.867 0.793
O 0.857 0.481 0.643
O 0.806 0.462 0.412
O 0.791 0.855 0.970
O 0.458 0.532 0.027
O 0.114 0.198 0.948
O 0.811 0.174 0.741
O 0.420 0.243 0.127
O 0.016 0.178 0.540
O 0.461 0.173 0.325
O 0.162 0.535 0.833
O 0.267 0.525 0.215
O 0.999 0.870 0.799
O 0.364 0.488 0.650
O 0.290 0.445 0.410
O 0.292 0.862 0.972
O 0.980 0.534 0.025
O 0.610 0.177 0.934
O 0.307 0.178 0.743
O 0.932 0.253 0.136
O 0.503 0.180 0.539
O 0.953 0.171 0.326
O 0.675 0.522 0.838
V has 6 or 7 Cl/O at 1.76–2.79 Å; Sn has 2 to 6 Cl/O at 2.00–2.64 Å (uncounted ones from 2.49).
Volume 12.90 Å³/atom. Energy +3.4 meV/atom.
By those neighbours, the V polyhedra share corners and edges with one another and form sheets; the Sn polyhedra share corners and edges with one another and form a three-dimensional network. All the bonds between cations and anions together form a three-dimensional network.

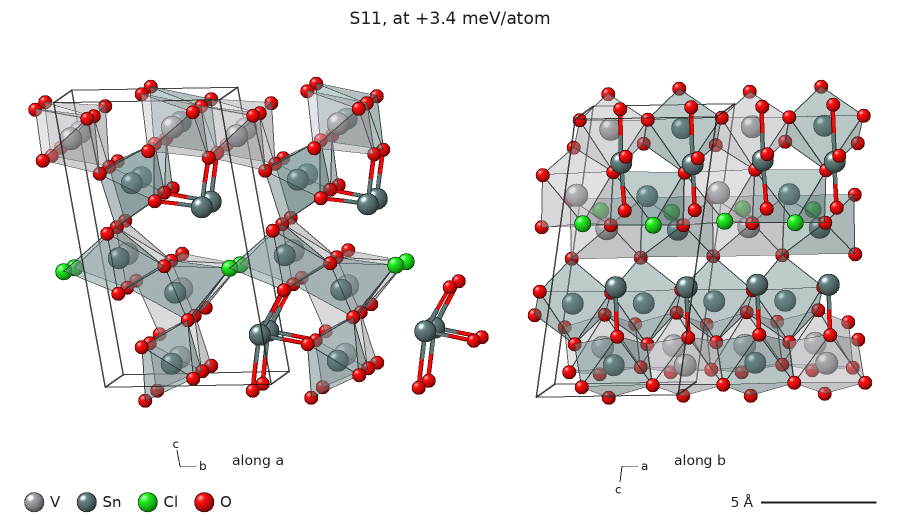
S11, at +3.4 meV/atom, seen along a (left) and along b (right), with its conventional cell outlined. Polyhedra are drawn round V and Sn where four to nine neighbours enclose it.

S12, with 42 atoms in the cell that was calculated:
P1; a 6.201, b 7.288, c 12.655, α 99.8, β 97.0, γ 102.8
V 0.386 0.665 0.898
V 0.181 0.252 0.465
V 0.652 0.204 0.434
V 0.503 0.313 0.688
V 0.712 0.020 0.855
V 0.451 0.494 0.328
Sn 0.786 0.984 0.186
Sn 0.992 0.310 0.689
Sn 0.218 0.030 0.855
Sn 0.601 0.373 0.068
Sn 0.826 0.721 0.592
Sn 0.953 0.509 0.323
Sn 0.873 0.655 0.890
Sn 0.265 0.945 0.147
Sn 0.104 0.373 0.066
Sn 0.334 0.733 0.602
Cl 0.057 0.863 0.382
Cl 0.552 0.852 0.380
O 0.672 0.517 0.227
O 0.907 0.849 0.786
O 0.270 0.446 0.626
O 0.735 0.498 0.437
O 0.192 0.841 0.968
O 0.882 0.531 0.024
O 0.012 0.178 0.924
O 0.226 0.163 0.727
O 0.827 0.225 0.116
O 0.915 0.178 0.531
O 0.878 0.216 0.332
O 0.090 0.512 0.829
O 0.186 0.518 0.224
O 0.399 0.841 0.789
O 0.774 0.475 0.655
O 0.231 0.513 0.433
O 0.690 0.835 0.956
O 0.384 0.530 0.023
O 0.526 0.178 0.927
O 0.706 0.163 0.734
O 0.322 0.215 0.111
O 0.446 0.190 0.544
O 0.382 0.232 0.344
O 0.559 0.497 0.818
V has 6 Cl/O at 1.84–2.49 Å; Sn has 2 to 6 Cl/O at 1.99–2.47 Å.
Volume 12.90 Å³/atom. Energy +3.5 meV/atom.
By those neighbours, the V polyhedra share corners and edges with one another and form sheets; the Sn polyhedra share corners and edges with one another and form a three-dimensional network. All the bonds between cations and anions together form a three-dimensional network.

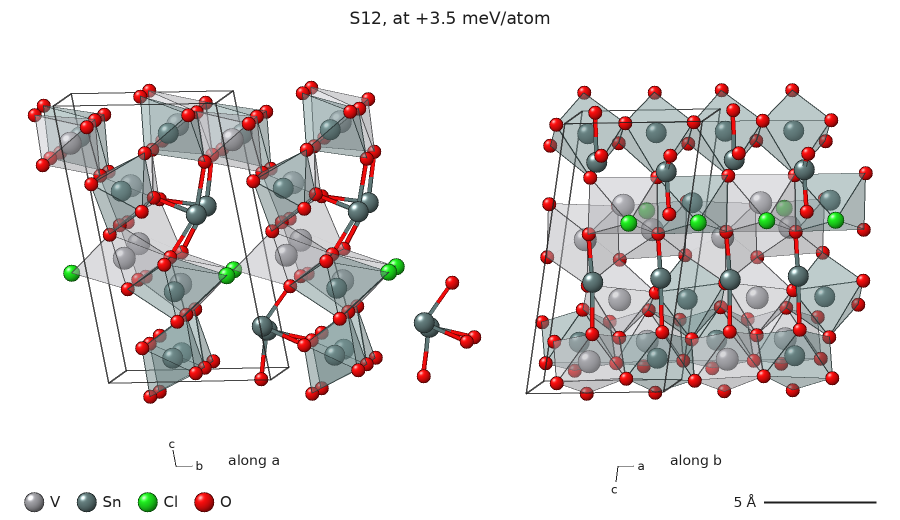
S12, at +3.5 meV/atom, seen along a (left) and along b (right), with its conventional cell outlined. Polyhedra are drawn round V and Sn where four to nine neighbours enclose it.

S13, with 42 atoms in the cell that was calculated:
P1; a 6.210, b 7.260, c 12.611, α 78.1, β 83.0, γ 77.9
V 0.453 0.308 0.912
V 0.300 0.951 0.870
V 0.791 0.545 0.302
V 0.943 0.806 0.437
V 0.799 0.952 0.870
V 0.581 0.614 0.069
Sn 0.209 0.024 0.168
Sn 0.444 0.799 0.446
Sn 0.663 0.658 0.699
Sn 0.088 0.606 0.070
Sn 0.038 0.227 0.623
Sn 0.949 0.313 0.908
Sn 0.708 0.025 0.169
Sn 0.162 0.661 0.701
Sn 0.539 0.226 0.627
Sn 0.296 0.520 0.314
Cl 0.868 0.150 0.386
Cl 0.363 0.158 0.398
O 0.084 0.455 0.224
O 0.025 0.125 0.797
O 0.460 0.510 0.648
O 0.008 0.545 0.415
O 0.732 0.129 0.976
O 0.870 0.458 0.032
O 0.572 0.793 0.950
O 0.366 0.817 0.745
O 0.783 0.738 0.139
O 0.670 0.812 0.544
O 0.713 0.818 0.331
O 0.671 0.457 0.837
O 0.580 0.468 0.219
O 0.523 0.122 0.803
O 0.964 0.503 0.655
O 0.526 0.525 0.418
O 0.231 0.135 0.975
O 0.394 0.457 0.029
O 0.066 0.813 0.937
O 0.860 0.815 0.746
O 0.289 0.751 0.128
O 0.159 0.810 0.543
O 0.224 0.814 0.329
O 0.181 0.469 0.842
V has 6 Cl/O at 1.76–2.41 Å; Sn has 2 to 6 Cl/O at 2.00–2.59 Å (uncounted ones from 2.58).
Volume 12.90 Å³/atom. Energy +3.6 meV/atom.
By those neighbours, the V polyhedra share corners and edges with one another and form sheets; the Sn polyhedra share corners and edges with one another and form a three-dimensional network. All the bonds between cations and anions together form a three-dimensional network.

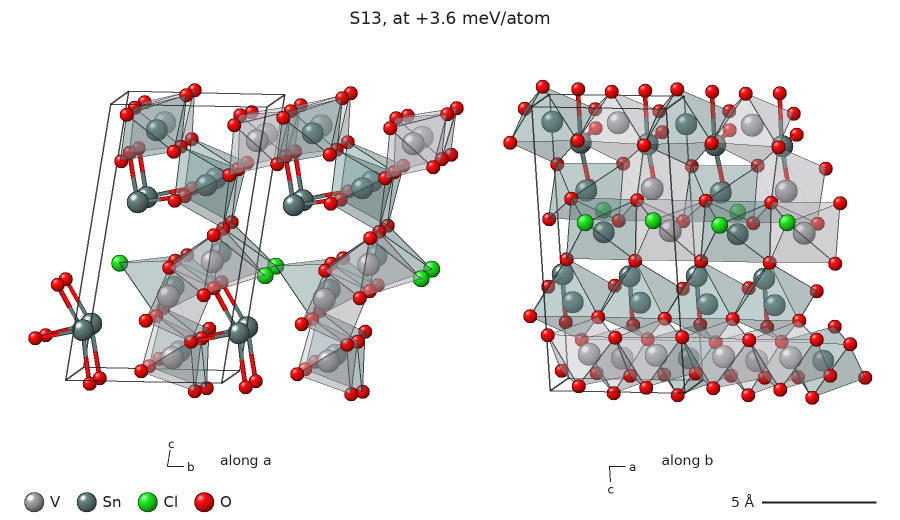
S13, at +3.6 meV/atom, seen along a (left) and along b (right), with its conventional cell outlined. Polyhedra are drawn round V and Sn where four to nine neighbours enclose it.

S14, with 42 atoms in the cell that was calculated:
P1; a 6.216, b 7.302, c 12.534, α 100.1, β 96.8, γ 102.2
V 0.906 0.682 0.907
V 0.683 0.234 0.456
V 0.732 0.026 0.863
V 0.947 0.455 0.298
V 0.227 0.028 0.864
V 0.113 0.375 0.063
Sn 0.288 0.970 0.156
Sn 0.011 0.317 0.696
Sn 0.618 0.382 0.064
Sn 0.349 0.743 0.613
Sn 0.400 0.672 0.902
Sn 0.790 0.974 0.167
Sn 0.167 0.191 0.436
Sn 0.511 0.315 0.697
Sn 0.838 0.718 0.580
Sn 0.456 0.497 0.316
Cl 0.064 0.842 0.375
Cl 0.567 0.850 0.387
O 0.192 0.525 0.216
O 0.418 0.853 0.790
O 0.774 0.443 0.624
O 0.219 0.476 0.420
O 0.712 0.852 0.973
O 0.383 0.529 0.026
O 0.035 0.194 0.945
O 0.736 0.165 0.740
O 0.858 0.256 0.136
O 0.431 0.166 0.539
O 0.878 0.196 0.334
O 0.085 0.528 0.830
O 0.694 0.534 0.222
O 0.926 0.862 0.804
O 0.289 0.470 0.647
O 0.745 0.497 0.425
O 0.218 0.856 0.974
O 0.904 0.532 0.025
O 0.535 0.168 0.932
O 0.233 0.168 0.744
O 0.340 0.240 0.120
O 0.940 0.165 0.538
O 0.411 0.210 0.335
O 0.603 0.518 0.834
V has 6 or 7 Cl/O at 1.75–2.73 Å; Sn has 2 to 6 Cl/O at 2.00–2.49 Å (uncounted ones from 2.52).
Volume 12.86 Å³/atom. Energy +3.6 meV/atom.
By those neighbours, the V polyhedra share corners and edges with one another and form sheets; the Sn polyhedra share corners and edges with one another and form a three-dimensional network. All the bonds between cations and anions together form a three-dimensional network.

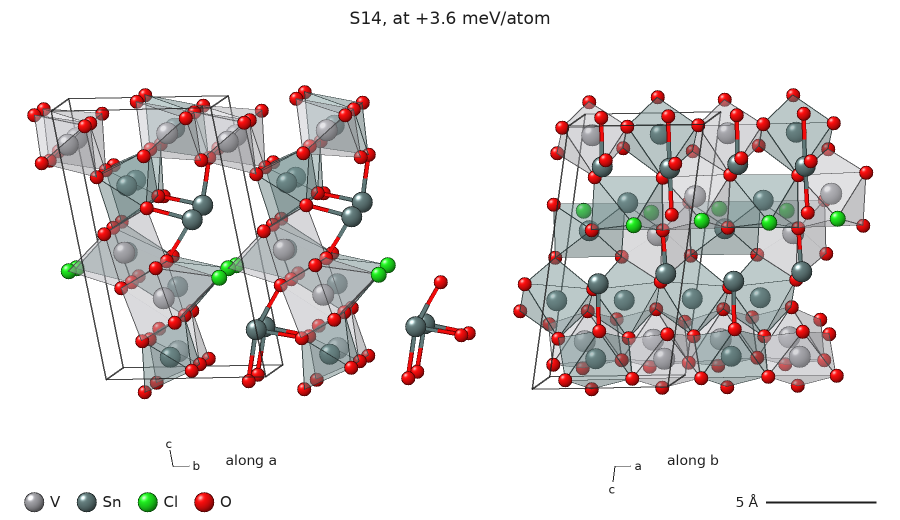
S14, at +3.6 meV/atom, seen along a (left) and along b (right), with its conventional cell outlined. Polyhedra are drawn round V and Sn where four to nine neighbours enclose it.

S15, with 42 atoms in the cell that was calculated:
P1; a 6.210, b 7.257, c 12.620, α 98.8, β 97.1, γ 102.1
V 0.961 0.683 0.903
V 0.787 0.040 0.863
V 0.494 0.445 0.293
V 0.713 0.184 0.429
V 0.287 0.040 0.862
V 0.167 0.377 0.061
Sn 0.845 0.966 0.161
Sn 0.219 0.190 0.437
Sn 0.063 0.334 0.690
Sn 0.674 0.385 0.062
Sn 0.406 0.765 0.613
Sn 0.456 0.679 0.900
Sn 0.344 0.965 0.160
Sn 0.566 0.330 0.693
Sn 0.905 0.768 0.621
Sn 0.005 0.468 0.305
Cl 0.612 0.840 0.379
Cl 0.112 0.831 0.390
O 0.748 0.536 0.216
O 0.477 0.866 0.789
O 0.838 0.486 0.643
O 0.766 0.444 0.405
O 0.771 0.855 0.966
O 0.439 0.533 0.024
O 0.100 0.198 0.943
O 0.792 0.175 0.738
O 0.405 0.253 0.131
O 0.983 0.182 0.534
O 0.430 0.172 0.322
O 0.144 0.535 0.828
O 0.241 0.523 0.210
O 0.978 0.870 0.796
O 0.342 0.484 0.642
O 0.286 0.464 0.410
O 0.272 0.863 0.968
O 0.960 0.534 0.020
O 0.586 0.178 0.929
O 0.284 0.177 0.737
O 0.905 0.240 0.120
O 0.493 0.177 0.537
O 0.940 0.174 0.321
O 0.653 0.522 0.834
V has 6 Cl/O at 1.76–2.41 Å; Sn has 2 to 6 Cl/O at 2.00–2.60 Å (uncounted ones from 2.56).
Volume 12.91 Å³/atom. Energy +3.6 meV/atom.
By those neighbours, the V polyhedra share corners and edges with one another and form sheets; the Sn polyhedra share corners and edges with one another and form a three-dimensional network. All the bonds between cations and anions together form a three-dimensional network.

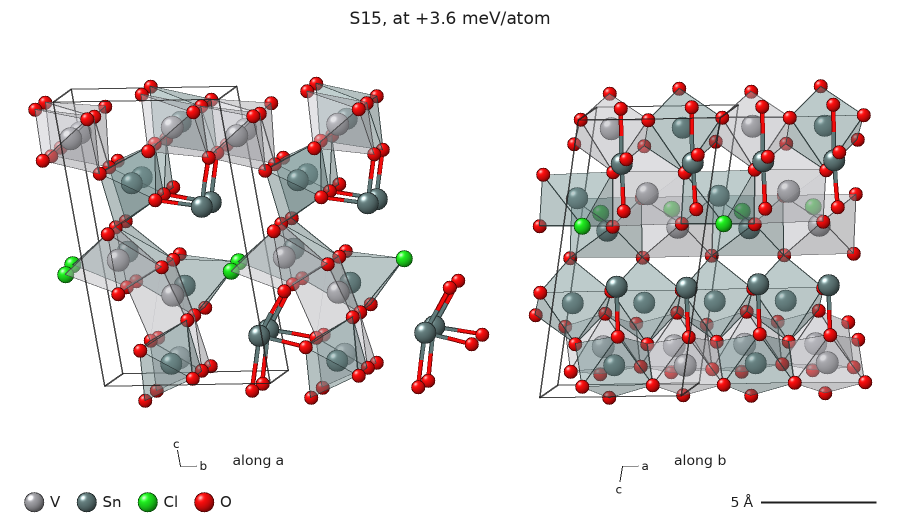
S15, at +3.6 meV/atom, seen along a (left) and along b (right), with its conventional cell outlined. Polyhedra are drawn round V and Sn where four to nine neighbours enclose it.

S16, with 42 atoms in the cell that was calculated:
P1; a 6.195, b 7.272, c 12.709, α 98.5, β 96.7, γ 102.5
V 0.378 0.653 0.894
V 0.177 0.258 0.467
V 0.998 0.314 0.688
V 0.492 0.315 0.688
V 0.708 0.028 0.846
V 0.448 0.493 0.326
Sn 0.753 0.923 0.134
Sn 0.211 0.025 0.853
Sn 0.596 0.359 0.068
Sn 0.822 0.716 0.594
Sn 0.953 0.511 0.323
Sn 0.871 0.643 0.888
Sn 0.252 0.921 0.140
Sn 0.658 0.203 0.443
Sn 0.098 0.359 0.067
Sn 0.326 0.725 0.593
Cl 0.046 0.857 0.372
Cl 0.545 0.852 0.366
O 0.667 0.506 0.224
O 0.894 0.848 0.787
O 0.262 0.444 0.622
O 0.728 0.506 0.437
O 0.183 0.828 0.963
O 0.877 0.518 0.023
O 0.002 0.163 0.928
O 0.218 0.170 0.732
O 0.820 0.208 0.117
O 0.919 0.170 0.542
O 0.904 0.235 0.347
O 0.086 0.506 0.823
O 0.180 0.510 0.221
O 0.407 0.844 0.793
O 0.774 0.462 0.649
O 0.237 0.526 0.433
O 0.690 0.828 0.961
O 0.376 0.515 0.019
O 0.526 0.161 0.928
O 0.718 0.156 0.744
O 0.317 0.199 0.109
O 0.427 0.171 0.541
O 0.381 0.236 0.346
O 0.562 0.499 0.823
V has 5 or 6 Cl/O at 1.71–2.51 Å (uncounted ones from 2.20); Sn has 2 to 6 Cl/O at 1.99–2.51 Å.
Volume 13.00 Å³/atom. Energy +4.0 meV/atom.
By those neighbours, the V polyhedra share corners and edges with one another and form sheets; the Sn polyhedra share corners and edges with one another and form a three-dimensional network. All the bonds between cations and anions together form a three-dimensional network.

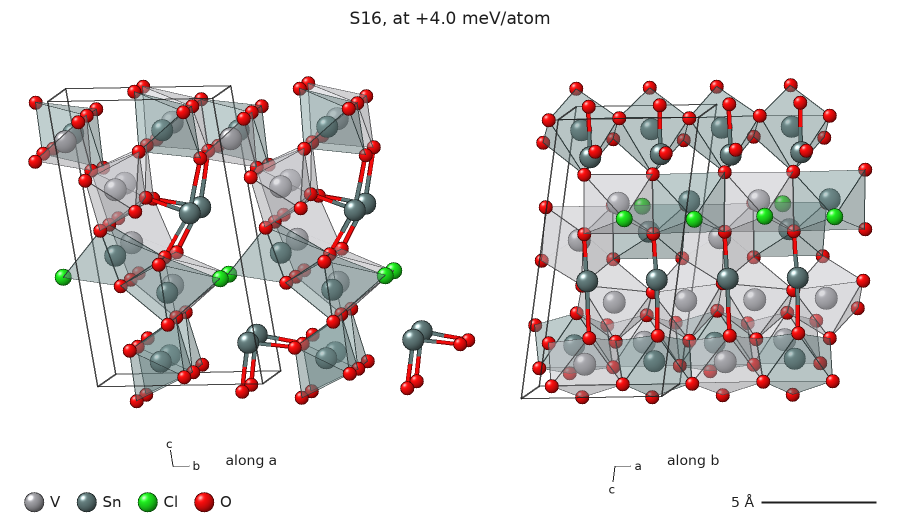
S16, at +4.0 meV/atom, seen along a (left) and along b (right), with its conventional cell outlined. Polyhedra are drawn round V and Sn where four to nine neighbours enclose it.

S17, with 42 atoms in the cell that was calculated:
P1; a 6.205, b 7.264, c 12.679, α 99.2, β 96.9, γ 102.4
V 0.236 0.213 0.437
V 0.085 0.339 0.691
V 0.804 0.056 0.860
V 0.507 0.454 0.298
V 0.307 0.055 0.858
V 0.184 0.379 0.064
Sn 0.976 0.686 0.903
Sn 0.863 0.982 0.168
Sn 0.689 0.391 0.067
Sn 0.422 0.760 0.617
Sn 0.471 0.686 0.902
Sn 0.360 0.976 0.170
Sn 0.736 0.198 0.440
Sn 0.583 0.332 0.692
Sn 0.921 0.761 0.617
Sn 0.028 0.499 0.317
Cl 0.635 0.847 0.383
Cl 0.138 0.855 0.389
O 0.764 0.540 0.221
O 0.495 0.873 0.791
O 0.861 0.489 0.649
O 0.787 0.477 0.416
O 0.785 0.865 0.967
O 0.458 0.542 0.028
O 0.120 0.208 0.944
O 0.816 0.186 0.740
O 0.418 0.260 0.135
O 0.020 0.203 0.538
O 0.451 0.186 0.327
O 0.166 0.530 0.828
O 0.256 0.528 0.216
O 0.993 0.877 0.795
O 0.364 0.492 0.652
O 0.305 0.473 0.416
O 0.285 0.869 0.967
O 0.978 0.541 0.027
O 0.604 0.188 0.932
O 0.302 0.185 0.739
O 0.920 0.243 0.117
O 0.502 0.186 0.537
O 0.956 0.199 0.324
O 0.668 0.525 0.837
V has 6 Cl/O at 1.75–2.50 Å; Sn has 2 to 6 Cl/O at 2.01–2.52 Å (uncounted ones from 2.51).
Volume 12.94 Å³/atom. Energy +4.1 meV/atom.
By those neighbours, the V polyhedra share corners and edges with one another and form sheets; the Sn polyhedra share corners and edges with one another and form a three-dimensional network. All the bonds between cations and anions together form a three-dimensional network.

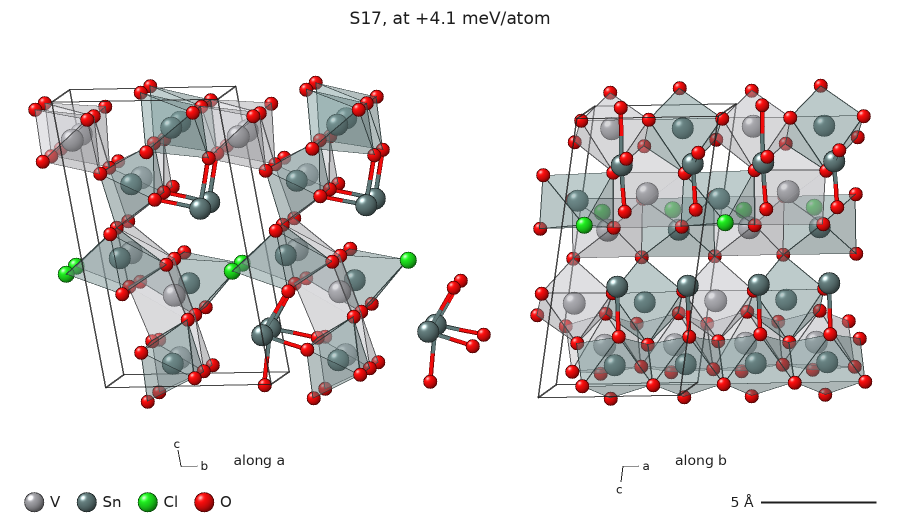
S17, at +4.1 meV/atom, seen along a (left) and along b (right), with its conventional cell outlined. Polyhedra are drawn round V and Sn where four to nine neighbours enclose it.

S18, with 42 atoms in the cell that was calculated:
P1; a 6.188, b 7.275, c 12.680, α 99.0, β 96.8, γ 102.4
V 0.906 0.680 0.907
V 0.663 0.203 0.436
V 0.759 0.049 0.868
V 0.935 0.441 0.299
V 0.241 0.040 0.864
V 0.114 0.395 0.076
Sn 0.280 0.971 0.156
Sn 0.011 0.332 0.694
Sn 0.612 0.385 0.065
Sn 0.355 0.764 0.620
Sn 0.404 0.679 0.904
Sn 0.783 0.969 0.164
Sn 0.159 0.182 0.437
Sn 0.514 0.330 0.697
Sn 0.855 0.765 0.622
Sn 0.453 0.492 0.321
Cl 0.062 0.836 0.386
Cl 0.565 0.845 0.392
O 0.190 0.525 0.222
O 0.433 0.867 0.794
O 0.788 0.486 0.649
O 0.209 0.463 0.418
O 0.720 0.861 0.968
O 0.392 0.544 0.029
O 0.010 0.192 0.934
O 0.734 0.169 0.738
O 0.845 0.254 0.137
O 0.442 0.186 0.538
O 0.874 0.173 0.327
O 0.089 0.531 0.833
O 0.685 0.528 0.223
O 0.922 0.867 0.798
O 0.293 0.486 0.650
O 0.732 0.462 0.418
O 0.217 0.861 0.969
O 0.899 0.541 0.026
O 0.541 0.178 0.929
O 0.231 0.174 0.740
O 0.325 0.232 0.109
O 0.932 0.183 0.539
O 0.383 0.191 0.323
O 0.600 0.521 0.837
V has 6 Cl/O at 1.71–2.50 Å; Sn has 2 to 6 Cl/O at 2.00–2.50 Å.
Volume 12.95 Å³/atom. Energy +4.2 meV/atom.

S19, with 42 atoms in the cell that was calculated:
P1; a 6.207, b 7.261, c 12.674, α 99.3, β 96.7, γ 102.4
V 0.240 0.216 0.432
V 0.807 0.058 0.855
V 0.688 0.381 0.060
V 0.515 0.457 0.294
V 0.584 0.339 0.687
V 0.302 0.056 0.854
Sn 0.970 0.688 0.898
Sn 0.860 0.982 0.164
Sn 0.085 0.334 0.688
Sn 0.424 0.765 0.614
Sn 0.475 0.686 0.899
Sn 0.363 0.980 0.166
Sn 0.734 0.200 0.436
Sn 0.189 0.392 0.063
Sn 0.919 0.759 0.611
Sn 0.025 0.500 0.312
Cl 0.635 0.849 0.380
Cl 0.138 0.857 0.383
O 0.764 0.531 0.212
O 0.495 0.879 0.791
O 0.863 0.488 0.644
O 0.787 0.480 0.413
O 0.783 0.870 0.963
O 0.477 0.543 0.024
O 0.108 0.189 0.928
O 0.802 0.187 0.735
O 0.428 0.262 0.130
O 0.017 0.191 0.530
O 0.453 0.189 0.322
O 0.166 0.527 0.833
O 0.265 0.542 0.217
O 0.992 0.874 0.787
O 0.364 0.496 0.648
O 0.304 0.474 0.411
O 0.284 0.867 0.963
O 0.957 0.543 0.023
O 0.607 0.210 0.940
O 0.314 0.186 0.735
O 0.909 0.245 0.113
O 0.506 0.204 0.536
O 0.956 0.201 0.320
O 0.666 0.531 0.824
V has 6 Cl/O at 1.75–2.50 Å; Sn has 2 to 6 Cl/O at 2.00–2.52 Å.
Volume 12.94 Å³/atom. Energy +4.2 meV/atom.

S20, with 42 atoms in the cell that was calculated:
P1; a 6.199, b 7.249, c 12.653, α 77.8, β 83.2, γ 78.0
V 0.437 0.325 0.909
V 0.283 0.968 0.863
V 0.780 0.514 0.321
V 0.932 0.797 0.434
V 0.785 0.967 0.864
V 0.569 0.636 0.061
Sn 0.198 0.033 0.163
Sn 0.433 0.795 0.442
Sn 0.646 0.675 0.696
Sn 0.072 0.622 0.066
Sn 0.021 0.247 0.617
Sn 0.934 0.330 0.904
Sn 0.697 0.038 0.154
Sn 0.145 0.678 0.697
Sn 0.521 0.245 0.620
Sn 0.286 0.517 0.314
Cl 0.856 0.155 0.382
Cl 0.356 0.154 0.386
O 0.063 0.479 0.223
O 0.007 0.145 0.793
O 0.443 0.525 0.647
O 0.006 0.527 0.424
O 0.716 0.144 0.973
O 0.856 0.469 0.030
O 0.554 0.803 0.938
O 0.349 0.838 0.737
O 0.767 0.773 0.111
O 0.657 0.818 0.539
O 0.708 0.794 0.330
O 0.654 0.475 0.835
O 0.574 0.493 0.221
O 0.508 0.140 0.799
O 0.946 0.518 0.654
O 0.502 0.512 0.429
O 0.216 0.149 0.970
O 0.378 0.468 0.028
O 0.055 0.826 0.928
O 0.844 0.835 0.740
O 0.281 0.768 0.117
O 0.144 0.816 0.537
O 0.211 0.808 0.326
O 0.165 0.488 0.839
V has 6 Cl/O at 1.75–2.51 Å; Sn has 2 to 6 Cl/O at 2.00–2.56 Å (uncounted ones from 2.53).
Volume 12.90 Å³/atom. Energy +4.4 meV/atom.

S21, with 42 atoms in the cell that was calculated:
P1; a 6.207, b 7.278, c 12.600, α 99.7, β 96.8, γ 102.3
V 0.399 0.675 0.901
V 0.942 0.454 0.307
V 0.898 0.675 0.901
V 0.663 0.208 0.442
V 0.521 0.337 0.703
V 0.723 0.025 0.857
Sn 0.789 0.970 0.171
Sn 0.167 0.193 0.445
Sn 0.010 0.324 0.698
Sn 0.230 0.035 0.861
Sn 0.617 0.385 0.068
Sn 0.843 0.738 0.610
Sn 0.281 0.958 0.153
Sn 0.117 0.386 0.067
Sn 0.343 0.737 0.611
Sn 0.456 0.494 0.324
Cl 0.061 0.840 0.382
Cl 0.564 0.851 0.388
O 0.688 0.530 0.225
O 0.917 0.852 0.790
O 0.294 0.467 0.647
O 0.737 0.473 0.425
O 0.209 0.852 0.972
O 0.893 0.540 0.025
O 0.025 0.186 0.929
O 0.243 0.172 0.735
O 0.851 0.253 0.136
O 0.930 0.178 0.540
O 0.882 0.184 0.331
O 0.097 0.532 0.835
O 0.194 0.530 0.225
O 0.411 0.848 0.790
O 0.780 0.473 0.650
O 0.215 0.477 0.426
O 0.706 0.842 0.960
O 0.397 0.539 0.023
O 0.544 0.178 0.933
O 0.724 0.171 0.738
O 0.338 0.229 0.114
O 0.449 0.189 0.542
O 0.386 0.201 0.330
O 0.586 0.505 0.826
V has 6 or 7 Cl/O at 1.74–2.71 Å; Sn has 2 or 6 Cl/O at 2.00–2.50 Å (uncounted ones from 2.52).
Volume 12.88 Å³/atom. Energy +4.4 meV/atom.

S420, with 42 atoms in the cell that was calculated:
P1; a 6.241, b 8.941, c 11.077, α 96.4, β 103.5, γ 99.9
V 0.180 0.623 0.078
V 0.031 0.912 0.179
V 0.661 0.809 0.877
V 0.668 0.618 0.057
V 0.555 0.910 0.181
V 0.158 0.798 0.884
Sn 0.766 0.505 0.744
Sn 0.964 0.145 0.828
Sn 0.735 0.286 0.434
Sn 0.364 0.272 0.141
Sn 0.329 0.512 0.440
Sn 0.267 0.497 0.753
Sn 0.454 0.146 0.833
Sn 0.128 0.148 0.515
Sn 0.868 0.279 0.142
Sn 0.813 0.693 0.343
Cl 0.373 0.944 0.349
Cl 0.612 0.064 0.651
O 0.138 0.414 0.106
O 0.082 0.128 0.157
O 0.539 0.647 0.733
O 0.507 0.679 0.188
O 0.884 0.632 0.931
O 0.769 0.188 0.943
O 0.921 0.921 0.845
O 0.654 0.443 0.558
O 0.511 0.368 0.798
O 0.233 0.850 0.070
O 0.456 0.349 0.327
O 0.631 0.411 0.098
O 0.593 0.130 0.164
O 0.846 0.921 0.298
O 0.053 0.647 0.732
O 0.968 0.679 0.185
O 0.365 0.624 0.937
O 0.268 0.192 0.952
O 0.412 0.922 0.850
O 0.190 0.395 0.572
O 0.989 0.362 0.785
O 0.150 0.111 0.703
O 0.724 0.850 0.055
O 0.956 0.378 0.326
V has 4 or 6 Cl/O at 1.88–2.45 Å (uncounted ones from 2.32); Sn has 2 to 6 Cl/O at 2.00–2.53 Å; V–V contacts of 2.77–2.79 Å.
Volume 13.92 Å³/atom. Energy +14.2 meV/atom.
By those neighbours, the V polyhedra share corners, edges and faces with one another and form chains; the Sn polyhedra share corners and edges with one another and form isolated groups and sheets. All the bonds between cations and anions together form a three-dimensional network.

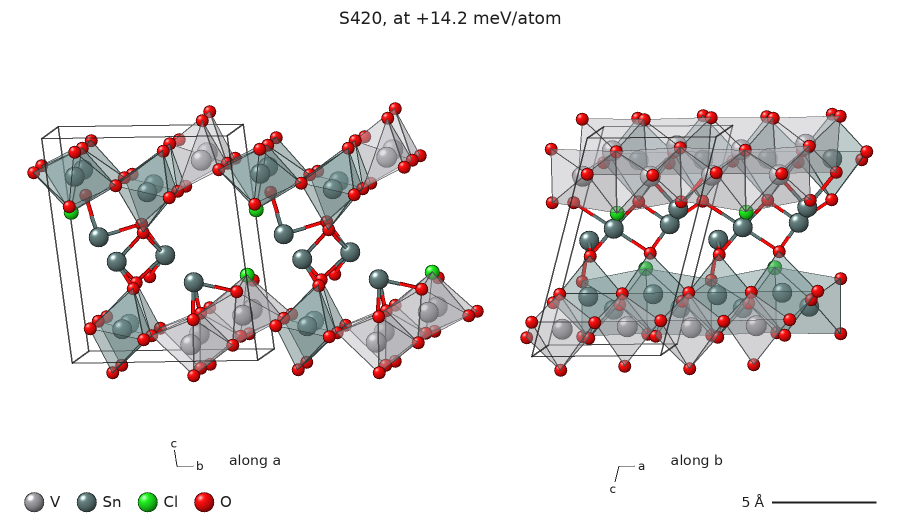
S420, at +14.2 meV/atom, seen along a (left) and along b (right), with its conventional cell outlined. Polyhedra are drawn round V and Sn where four to nine neighbours enclose it.

S446, with 42 atoms in the cell that was calculated:
P1; a 6.276, b 8.922, c 10.964, α 96.1, β 102.6, γ 99.7
V 0.176 0.619 0.070
V 0.964 0.146 0.826
V 0.025 0.913 0.181
V 0.666 0.818 0.868
V 0.663 0.616 0.050
V 0.153 0.803 0.878
Sn 0.774 0.504 0.747
Sn 0.729 0.279 0.426
Sn 0.351 0.274 0.138
Sn 0.382 0.527 0.459
Sn 0.269 0.496 0.753
Sn 0.454 0.150 0.836
Sn 0.551 0.905 0.185
Sn 0.139 0.149 0.522
Sn 0.855 0.278 0.132
Sn 0.852 0.642 0.341
Cl 0.360 0.933 0.354
Cl 0.622 0.077 0.654
O 0.129 0.416 0.106
O 0.076 0.132 0.166
O 0.544 0.648 0.730
O 0.501 0.669 0.184
O 0.883 0.635 0.929
O 0.769 0.184 0.943
O 0.927 0.927 0.841
O 0.669 0.447 0.557
O 0.516 0.373 0.801
O 0.232 0.852 0.069
O 0.447 0.349 0.328
O 0.617 0.409 0.090
O 0.587 0.134 0.171
O 0.852 0.923 0.300
O 0.056 0.648 0.728
O 0.967 0.676 0.179
O 0.358 0.624 0.936
O 0.258 0.187 0.953
O 0.414 0.923 0.847
O 0.206 0.397 0.570
O 0.994 0.363 0.786
O 0.155 0.120 0.707
O 0.724 0.851 0.051
O 0.910 0.400 0.312
V has 4 or 6 Cl/O at 1.86–2.47 Å (uncounted ones from 2.35); Sn has 2 to 6 Cl/O at 2.00–2.53 Å (uncounted ones from 2.54); V–V contacts of 2.80–2.83 Å.
Volume 13.90 Å³/atom. Energy +16.2 meV/atom.
By those neighbours, the V polyhedra share corners, edges and faces with one another and form chains; the Sn polyhedra share corners and edges with one another and form sheets. All the bonds between cations and anions together form a three-dimensional network.

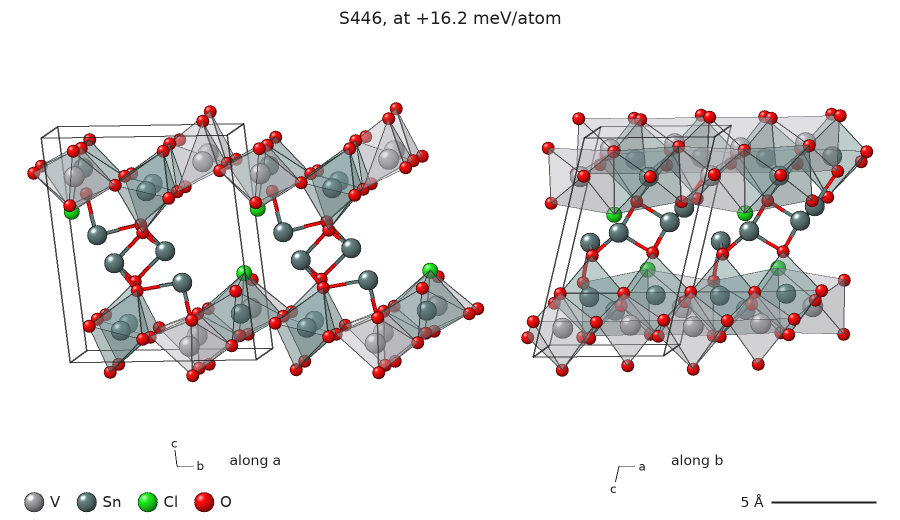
S446, at +16.2 meV/atom, seen along a (left) and along b (right), with its conventional cell outlined. Polyhedra are drawn round V and Sn where four to nine neighbours enclose it.

S473, with 21 atoms in the cell that was calculated:
P1; a 3.174, b 8.851, c 10.774, α 76.9, β 89.9, γ 79.9
V 0.270 0.434 0.919
V 0.107 0.793 0.160
V 0.456 0.145 0.101
Sn 0.787 0.408 0.229
Sn 0.884 0.209 0.780
Sn 0.408 0.159 0.475
Sn 0.581 0.815 0.860
Sn 0.160 0.654 0.624
Cl 0.610 0.783 0.334
O 0.158 0.658 0.881
O 0.005 0.970 0.823
O 0.376 0.228 0.662
O 0.368 0.243 0.244
O 0.770 0.440 0.795
O 0.801 0.367 0.046
O 0.593 0.800 0.048
O 0.000 0.021 0.132
O 0.827 0.325 0.422
O 0.214 0.556 0.204
O 0.386 0.202 0.913
O 0.595 0.788 0.675
V has 4 or 6 Cl/O at 1.86–2.44 Å (uncounted ones from 2.37); Sn has 2 to 6 O at 2.00–2.43 Å; V–V contacts of 2.82 Å.
Volume 13.81 Å³/atom. Energy +18.1 meV/atom.
By those neighbours, the V polyhedra share corners and edges with one another and form chains; the Sn polyhedra share corners and edges with one another and form chains. All the bonds between cations and anions together form a three-dimensional network.

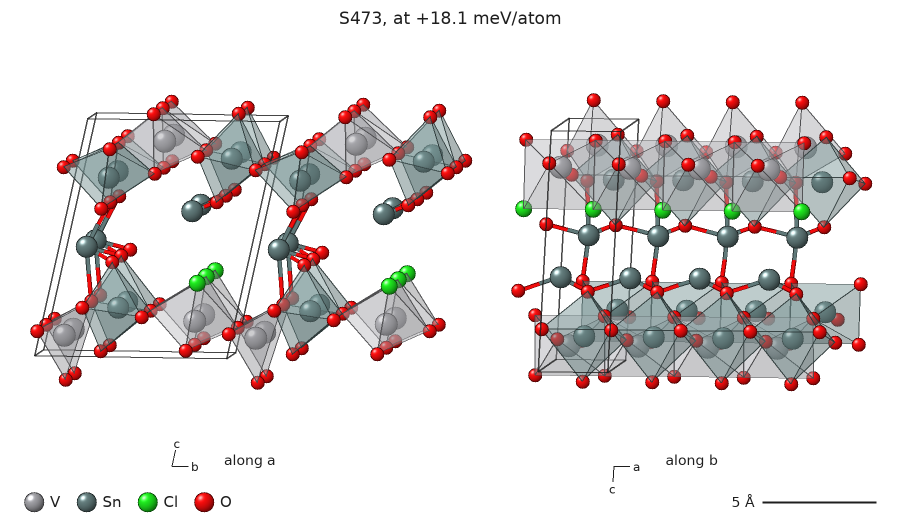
S473, at +18.1 meV/atom, seen along a (left) and along b (right), with its conventional cell outlined. Polyhedra are drawn round V and Sn where four to nine neighbours enclose it.

The lowest state's formation energy from the elements is -1.936 eV per atom. It lies at +91.1 meV/atom against the lowest mixture of the competing phases that were tried.
